# Molecular dynamics: survival, melting and thermal motion: Co12PbO19, polymorph S1 (part 1 of 2)

The nominal charges in Co12PbO19 are Co +3, Pb +2 and O -2.

Classical molecular dynamics in a learned interatomic potential, by velocity Verlet with stochastic rescaling of the velocities and of the cell, which sample the constant-temperature, constant-pressure ensemble. It asks whether the structure survives heat, where it melts, and how its atoms move. The nuclei are classical, which overstates the heat capacity and the expansion of light or stiffly bound atoms near room temperature, and understates their motion. The potential has no explicit electrons or spins. The runs last tens of picoseconds in small boxes, so surviving them shows that nothing happens quickly, and says nothing of slow decomposition.

## The box

Relaxed again in the learned potential, the cell has 64 atoms, with a = 5.615, b = 5.615 and c = 22.192 Å, α = 90.0°, β = 97.3° and γ = 120.0°. Its volume is 9.365 Å³ per atom, 1.0% more than in r²SCAN+rVV10. This is the smallest cell with its shortest edges, and all directions below refer to it.

| Atom | Element | x | y | z |
| --- | --- | --- | --- | --- |
| 1 | O | 0.2857 | 0.1429 | 0.4286 |
| 2 | O | 0.6292 | 0.3146 | 0.9437 |
| 3 | O | 0.7737 | 0.6567 | 0.4305 |
| 4 | O | 0.5022 | 0.5346 | 0.0369 |
| 5 | O | 0.6476 | 0.8238 | 0.9433 |
| 6 | O | 0.3135 | 0.6567 | 0.4305 |
| 7 | O | 0.9020 | 0.9510 | 0.8529 |
| 8 | O | 0.0467 | 0.7523 | 0.3412 |
| 9 | O | 0.5466 | 0.9930 | 0.5396 |
| 10 | O | 0.0693 | 0.5346 | 0.0369 |
| 11 | O | 0.1532 | 0.5766 | 0.7299 |
| 12 | O | 0.6704 | 0.1147 | 0.2261 |
| 13 | O | 0.7715 | 0.8857 | 0.1308 |
| 14 | O | 0.4111 | 0.7055 | 0.6386 |
| 15 | O | 0.4164 | 0.9855 | 0.8474 |
| 16 | O | 0.0467 | 0.2944 | 0.3412 |
| 17 | O | 0.5593 | 0.7796 | 0.3389 |
| 18 | O | 0.1195 | 0.8238 | 0.9433 |
| 19 | O | 0.8620 | 0.4310 | 0.8474 |
| 20 | O | 0.5889 | 0.2944 | 0.3412 |
| 21 | O | 0.9860 | 0.9930 | 0.5396 |
| 22 | O | 0.5022 | 0.9676 | 0.0369 |
| 23 | O | 0.1942 | 0.0971 | 0.7361 |
| 24 | O | 0.1462 | 0.0731 | 0.2193 |
| 25 | O | 0.6704 | 0.5557 | 0.2261 |
| 26 | O | 0.6390 | 0.5419 | 0.7361 |
| 27 | O | 0.1114 | 0.5557 | 0.2261 |
| 28 | O | 0.6390 | 0.0971 | 0.7361 |
| 29 | O | 0.4270 | 0.2135 | 0.6404 |
| 30 | O | 0.9331 | 0.2275 | 0.6386 |
| 31 | O | 0.2451 | 0.3593 | 0.1308 |
| 32 | O | 0.7530 | 0.3765 | 0.1295 |
| 33 | O | 0.9331 | 0.7055 | 0.6386 |
| 34 | O | 0.2451 | 0.8857 | 0.1308 |
| 35 | O | 0.7737 | 0.1170 | 0.4305 |
| 36 | O | 0.4164 | 0.4310 | 0.8474 |
| 37 | O | 0.5466 | 0.5537 | 0.5396 |
| 38 | O | 0.1195 | 0.2958 | 0.9433 |
| 39 | Co | 0.7654 | 0.1331 | 0.8985 |
| 40 | Co | 0.9296 | 0.4648 | 0.3944 |
| 41 | Co | 0.4477 | 0.2239 | 0.1751 |
| 42 | Co | 0.7859 | 0.3929 | 0.6847 |
| 43 | Co | 0.3958 | 0.6979 | 0.0937 |
| 44 | Co | 0.9512 | 0.7273 | 0.1751 |
| 45 | Co | 0.2917 | 0.8988 | 0.6847 |
| 46 | Co | 0.8430 | 0.9215 | 0.7645 |
| 47 | Co | 0.9512 | 0.2239 | 0.1751 |
| 48 | Co | 0.2917 | 0.3929 | 0.6847 |
| 49 | Co | 0.4225 | 0.9596 | 0.3821 |
| 50 | Co | 0.2116 | 0.6058 | 0.8174 |
| 51 | Co | 0.9192 | 0.9596 | 0.3821 |
| 52 | Co | 0.7654 | 0.6323 | 0.8985 |
| 53 | Co | 0.2662 | 0.1331 | 0.8985 |
| 54 | Co | 0.8544 | 0.4272 | 0.2817 |
| 55 | Co | 0.3200 | 0.6600 | 0.9800 |
| 56 | Co | 0.6572 | 0.8286 | 0.4859 |
| 57 | Co | 0.5018 | 0.7509 | 0.2527 |
| 58 | Co | 0.5278 | 0.2639 | 0.7917 |
| 59 | Co | 0.3486 | 0.1743 | 0.5229 |
| 60 | Co | 0.7327 | 0.8663 | 0.5990 |
| 61 | Co | 0.6917 | 0.3459 | 0.0376 |
| 62 | Co | 0.4225 | 0.4629 | 0.3821 |
| 63 | Pb | 0.0238 | 0.0119 | 0.0357 |
| 64 | Pb | 0.0374 | 0.5187 | 0.5562 |

It was repeated 3×2×1 times, which gives 384 atoms and a box 9.7 Å wide at its narrowest. The time step was 2 fs, set by the lightest atom.

## Heating until it flows

Three independent runs began at 100 K and were heated at 20 K/ps at zero pressure, with the cell free to change size and shape. The first run's table has every element. Each row is a mean over 2 ps. An element's order is the projection of its 20 strongest Bragg amplitudes on those of the crystal at rest, Re Σ F(hkl) F₀(hkl)* / Σ |F₀(hkl)|². Vibration lowers it gently, and melting takes it to 0. Its move is the mean squared shift, in Å², of its atoms' mean positions since two rows before. The order counts as lost from where its mean over the atoms stays under 0.25, which sliding layers or turning groups can bring about too. The box flows from where every element's move stays over 1.5 Å².

| T (K) | Enthalpy (meV/atom) | V (Å³/atom) | O order | Co order | Pb order | Mean order | O move | Co move | Pb move |
| --- | --- | --- | --- | --- | --- | --- | --- | --- | --- |
| 120 | 0.0 | 9.396 | 0.99 | 0.99 | 1.00 | 0.99 | 0.00 | 0.00 | 0.00 |
| 160 | 9.0 | 9.396 | 0.99 | 0.99 | 0.99 | 0.99 | 0.00 | 0.00 | 0.00 |
| 200 | 19.2 | 9.410 | 0.99 | 0.99 | 0.99 | 0.99 | 0.00 | 0.00 | 0.00 |
| 240 | 28.9 | 9.431 | 0.98 | 0.99 | 0.99 | 0.98 | 0.00 | 0.00 | 0.00 |
| 280 | 40.1 | 9.442 | 0.98 | 0.99 | 0.99 | 0.98 | 0.00 | 0.00 | 0.00 |
| 320 | 51.4 | 9.460 | 0.98 | 0.98 | 0.99 | 0.98 | 0.00 | 0.00 | 0.00 |
| 360 | 61.8 | 9.457 | 0.98 | 0.98 | 0.99 | 0.98 | 0.00 | 0.00 | 0.00 |
| 400 | 71.2 | 9.468 | 0.98 | 0.98 | 0.99 | 0.98 | 0.00 | 0.00 | 0.00 |
| 440 | 86.7 | 9.496 | 0.97 | 0.98 | 0.99 | 0.97 | 0.00 | 0.00 | 0.00 |
| 480 | 95.4 | 9.504 | 0.97 | 0.97 | 0.99 | 0.97 | 0.00 | 0.00 | 0.00 |
| 520 | 102.6 | 9.503 | 0.97 | 0.97 | 0.98 | 0.97 | 0.00 | 0.00 | 0.00 |
| 560 | 109.9 | 9.497 | 0.97 | 0.98 | 0.98 | 0.97 | 0.00 | 0.00 | 0.00 |
| 600 | 126.6 | 9.520 | 0.96 | 0.97 | 0.98 | 0.97 | 0.00 | 0.00 | 0.00 |
| 640 | 137.0 | 9.553 | 0.96 | 0.97 | 0.98 | 0.96 | 0.00 | 0.00 | 0.00 |
| 680 | 148.9 | 9.577 | 0.96 | 0.97 | 0.98 | 0.96 | 0.00 | 0.00 | 0.00 |
| 720 | 157.2 | 9.569 | 0.95 | 0.96 | 0.98 | 0.96 | 0.00 | 0.00 | 0.00 |
| 760 | 159.5 | 9.565 | 0.96 | 0.96 | 0.98 | 0.96 | 0.00 | 0.00 | 0.00 |
| 800 | 188.2 | 9.621 | 0.94 | 0.96 | 0.98 | 0.95 | 0.00 | 0.00 | 0.00 |
| 840 | 200.1 | 9.639 | 0.94 | 0.95 | 0.97 | 0.94 | 0.00 | 0.00 | 0.00 |
| 880 | 201.8 | 9.651 | 0.94 | 0.95 | 0.97 | 0.94 | 0.00 | 0.00 | 0.00 |
| 920 | 208.1 | 9.637 | 0.94 | 0.95 | 0.98 | 0.95 | 0.00 | 0.00 | 0.00 |
| 960 | 231.4 | 9.687 | 0.93 | 0.95 | 0.97 | 0.94 | 0.00 | 0.00 | 0.00 |
| 1000 | 233.8 | 9.700 | 0.93 | 0.95 | 0.97 | 0.94 | 0.00 | 0.00 | 0.00 |
| 1040 | 244.8 | 9.713 | 0.92 | 0.93 | 0.98 | 0.93 | 0.00 | 0.00 | 0.00 |
| 1080 | 261.0 | 9.755 | 0.91 | 0.93 | 0.97 | 0.92 | 0.00 | 0.00 | 0.00 |
| 1120 | 281.1 | 9.749 | 0.91 | 0.93 | 0.97 | 0.92 | 0.00 | 0.00 | 0.00 |
| 1160 | 280.8 | 9.782 | 0.92 | 0.94 | 0.97 | 0.93 | 0.00 | 0.00 | 0.00 |
| 1200 | 293.4 | 9.795 | 0.92 | 0.93 | 0.96 | 0.92 | 0.00 | 0.00 | 0.00 |
| 1240 | 299.2 | 9.839 | 0.91 | 0.93 | 0.97 | 0.92 | 0.00 | 0.00 | 0.00 |
| 1280 | 318.7 | 9.852 | 0.91 | 0.93 | 0.96 | 0.92 | 0.00 | 0.00 | 0.00 |
| 1320 | 348.0 | 9.983 | 0.90 | 0.92 | 0.95 | 0.91 | 0.00 | 0.00 | 0.01 |
| 1360 | 356.0 | 9.937 | 0.90 | 0.92 | 0.96 | 0.91 | 0.00 | 0.00 | 0.01 |
| 1400 | 370.5 | 9.978 | 0.90 | 0.92 | 0.95 | 0.91 | 0.00 | 0.00 | 0.01 |
| 1440 | 398.5 | 10.063 | 0.88 | 0.89 | 0.95 | 0.89 | 0.00 | 0.00 | 0.01 |
| 1480 | 409.3 | 10.081 | 0.88 | 0.90 | 0.95 | 0.89 | 0.00 | 0.00 | 0.01 |
| 1520 | 420.7 | 10.091 | 0.87 | 0.90 | 0.94 | 0.88 | 0.00 | 0.00 | 0.01 |
| 1560 | 429.9 | 10.201 | 0.86 | 0.88 | 0.94 | 0.87 | 0.00 | 0.01 | 0.01 |
| 1600 | 456.3 | 10.270 | 0.84 | 0.86 | 0.94 | 0.85 | 0.00 | 0.01 | 0.01 |
| 1640 | 474.5 | 10.336 | 0.84 | 0.85 | 0.92 | 0.84 | 0.00 | 0.02 | 0.02 |
| 1680 | 470.2 | 10.259 | 0.84 | 0.86 | 0.92 | 0.85 | 0.00 | 0.01 | 0.01 |
| 1720 | 510.7 | 10.376 | 0.82 | 0.84 | 0.93 | 0.83 | 0.01 | 0.06 | 0.02 |
| 1760 | 525.6 | 10.425 | 0.79 | 0.82 | 0.92 | 0.81 | 0.00 | 0.02 | 0.01 |
| 1800 | 524.8 | 10.480 | 0.81 | 0.83 | 0.92 | 0.82 | 0.01 | 0.06 | 0.03 |
| 1840 | 540.7 | 10.465 | 0.81 | 0.84 | 0.92 | 0.83 | 0.01 | 0.04 | 0.02 |
| 1880 | 564.2 | 10.521 | 0.79 | 0.82 | 0.91 | 0.81 | 0.01 | 0.01 | 0.02 |
| 1920 | 566.4 | 10.580 | 0.79 | 0.82 | 0.91 | 0.81 | 0.00 | 0.02 | 0.02 |
| 1960 | 612.0 | 10.748 | 0.75 | 0.79 | 0.90 | 0.77 | 0.01 | 0.03 | 0.02 |
| 2000 | 648.3 | 10.771 | 0.74 | 0.77 | 0.88 | 0.75 | 0.01 | 0.08 | 0.03 |
| 2040 | 637.7 | 10.737 | 0.75 | 0.79 | 0.90 | 0.77 | 0.02 | 0.14 | 0.10 |
| 2080 | 673.6 | 10.808 | 0.73 | 0.76 | 0.89 | 0.75 | 0.01 | 0.09 | 0.05 |
| 2120 | 714.8 | 11.004 | 0.70 | 0.71 | 0.87 | 0.71 | 0.02 | 0.31 | 0.16 |
| 2160 | 748.6 | 11.286 | 0.63 | 0.64 | 0.84 | 0.64 | 0.07 | 0.39 | 0.12 |
| 2200 | 803.6 | 11.618 | 0.50 | 0.52 | 0.81 | 0.51 | 0.62 | 0.69 | 0.25 |
| 2240 | 906.1 | 12.377 | 0.29 | 0.26 | 0.49 | 0.29 | 2.67 | 2.66 | 1.45 |
| 2280 | 990.6 | 13.305 | 0.04 | 0.02 | 0.20 | 0.03 | 7.44 | 6.20 | 6.79 |
| 2320 | 1074.6 | 14.186 | 0.00 | -0.01 | 0.08 | 0.00 | 16.60 | 14.54 | 7.99 |
| 2360 | 1042.5 | 14.444 | 0.02 | 0.00 | -0.01 | 0.01 | 20.34 | 18.59 | 14.27 |
| 2400 | 1071.6 | 14.709 | 0.00 | 0.02 | 0.02 | 0.01 | 18.16 | 17.80 | 9.72 |
| 2440 | 1087.5 | 14.630 | 0.01 | 0.00 | 0.07 | 0.01 | 21.78 | 19.11 | 18.76 |

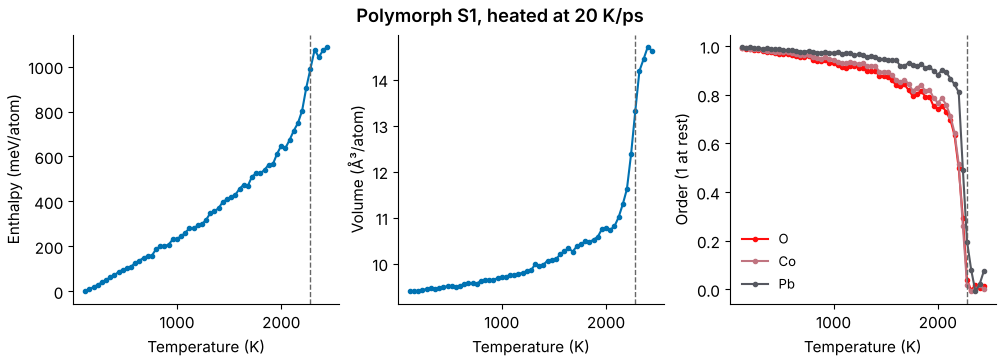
The enthalpy (from the first point), volume and each element's order as polymorph S1 is heated at 20 K/ps in the learned potential. The dashed line, at 2280 K, is where the order's mean over the atoms falls under 0.25 for good.

Heated at 20 K/ps, the crystal lost its order at about 2280 K and flowed from there. A perfect crystal with no surface superheats at this rate, so it would melt below where it flowed.

Another run, with the order's mean over the atoms, and the least move among the elements:

| T (K) | Enthalpy (meV/atom) | V (Å³/atom) | Mean order | Move |
| --- | --- | --- | --- | --- |
| 120 | 0.0 | 9.391 | 0.99 | 0.00 |
| 160 | 8.8 | 9.409 | 0.99 | 0.00 |
| 200 | 19.1 | 9.414 | 0.99 | 0.00 |
| 240 | 30.7 | 9.439 | 0.99 | 0.00 |
| 280 | 38.7 | 9.438 | 0.98 | 0.00 |
| 320 | 50.1 | 9.457 | 0.98 | 0.00 |
| 360 | 61.1 | 9.467 | 0.98 | 0.00 |
| 400 | 71.0 | 9.474 | 0.98 | 0.00 |
| 440 | 83.5 | 9.488 | 0.97 | 0.00 |
| 480 | 97.3 | 9.500 | 0.97 | 0.00 |
| 520 | 105.3 | 9.507 | 0.97 | 0.00 |
| 560 | 117.8 | 9.521 | 0.97 | 0.00 |
| 600 | 126.5 | 9.534 | 0.97 | 0.00 |
| 640 | 139.5 | 9.551 | 0.96 | 0.00 |
| 680 | 149.7 | 9.574 | 0.96 | 0.00 |
| 720 | 154.8 | 9.578 | 0.96 | 0.00 |
| 760 | 172.3 | 9.614 | 0.95 | 0.00 |
| 800 | 176.0 | 9.605 | 0.96 | 0.00 |
| 840 | 191.6 | 9.635 | 0.95 | 0.00 |
| 880 | 206.5 | 9.622 | 0.95 | 0.00 |
| 920 | 212.9 | 9.670 | 0.94 | 0.00 |
| 960 | 233.3 | 9.693 | 0.94 | 0.00 |
| 1000 | 237.0 | 9.691 | 0.94 | 0.00 |
| 1040 | 252.8 | 9.712 | 0.93 | 0.00 |
| 1080 | 262.0 | 9.766 | 0.93 | 0.00 |
| 1120 | 270.7 | 9.773 | 0.93 | 0.00 |
| 1160 | 281.2 | 9.774 | 0.93 | 0.00 |
| 1200 | 304.0 | 9.799 | 0.92 | 0.00 |
| 1240 | 305.5 | 9.810 | 0.92 | 0.00 |
| 1280 | 327.3 | 9.943 | 0.90 | 0.00 |
| 1320 | 347.6 | 9.951 | 0.90 | 0.00 |
| 1360 | 360.1 | 9.981 | 0.90 | 0.00 |
| 1400 | 370.0 | 10.019 | 0.90 | 0.00 |
| 1440 | 394.2 | 10.051 | 0.90 | 0.00 |
| 1480 | 402.4 | 10.095 | 0.89 | 0.00 |
| 1520 | 415.4 | 10.065 | 0.88 | 0.00 |
| 1560 | 445.3 | 10.227 | 0.86 | 0.00 |
| 1600 | 454.2 | 10.235 | 0.87 | 0.00 |
| 1640 | 447.3 | 10.181 | 0.88 | 0.00 |
| 1680 | 481.5 | 10.297 | 0.86 | 0.00 |
| 1720 | 499.6 | 10.388 | 0.85 | 0.00 |
| 1760 | 504.1 | 10.368 | 0.85 | 0.00 |
| 1800 | 523.2 | 10.480 | 0.83 | 0.00 |
| 1840 | 546.6 | 10.409 | 0.84 | 0.00 |
| 1880 | 554.6 | 10.533 | 0.83 | 0.01 |
| 1920 | 567.2 | 10.523 | 0.80 | 0.01 |
| 1960 | 596.9 | 10.598 | 0.79 | 0.01 |
| 2000 | 630.2 | 10.776 | 0.77 | 0.01 |
| 2040 | 661.0 | 10.863 | 0.76 | 0.01 |
| 2080 | 708.0 | 11.043 | 0.71 | 0.02 |
| 2120 | 741.6 | 11.219 | 0.63 | 0.09 |
| 2160 | 762.2 | 11.376 | 0.58 | 0.29 |
| 2200 | 833.9 | 11.944 | 0.40 | 0.77 |
| 2240 | 916.8 | 12.578 | 0.26 | 3.46 |
| 2280 | 976.2 | 13.350 | 0.04 | 7.12 |
| 2320 | 1059.2 | 13.890 | -0.01 | 14.02 |
| 2360 | 1083.8 | 14.188 | -0.01 | 15.59 |
| 2400 | 1091.7 | 14.813 | 0.00 | 16.97 |
| 2440 | 1084.1 | 14.836 | 0.00 | 18.00 |

Another run, with the order's mean over the atoms, and the least move among the elements:

| T (K) | Enthalpy (meV/atom) | V (Å³/atom) | Mean order | Move |
| --- | --- | --- | --- | --- |
| 120 | 0.0 | 9.392 | 0.99 | 0.00 |
| 160 | 10.1 | 9.410 | 0.99 | 0.00 |
| 200 | 19.3 | 9.410 | 0.99 | 0.00 |
| 240 | 29.9 | 9.442 | 0.99 | 0.00 |
| 280 | 40.7 | 9.437 | 0.99 | 0.00 |
| 320 | 51.2 | 9.456 | 0.98 | 0.00 |
| 360 | 63.2 | 9.471 | 0.98 | 0.00 |
| 400 | 74.9 | 9.478 | 0.98 | 0.00 |
| 440 | 81.8 | 9.472 | 0.98 | 0.00 |
| 480 | 93.7 | 9.509 | 0.97 | 0.00 |
| 520 | 103.0 | 9.503 | 0.97 | 0.00 |
| 560 | 122.2 | 9.530 | 0.97 | 0.00 |
| 600 | 128.9 | 9.549 | 0.97 | 0.00 |
| 640 | 133.7 | 9.535 | 0.96 | 0.00 |
| 680 | 147.0 | 9.545 | 0.96 | 0.00 |
| 720 | 153.9 | 9.566 | 0.96 | 0.00 |
| 760 | 171.6 | 9.606 | 0.95 | 0.00 |
| 800 | 179.5 | 9.587 | 0.95 | 0.00 |
| 840 | 197.2 | 9.658 | 0.95 | 0.00 |
| 880 | 204.1 | 9.635 | 0.95 | 0.00 |
| 920 | 211.5 | 9.647 | 0.94 | 0.00 |
| 960 | 232.3 | 9.715 | 0.94 | 0.00 |
| 1000 | 240.0 | 9.693 | 0.93 | 0.00 |
| 1040 | 239.9 | 9.699 | 0.94 | 0.00 |
| 1080 | 263.8 | 9.766 | 0.93 | 0.00 |
| 1120 | 269.9 | 9.772 | 0.93 | 0.00 |
| 1160 | 296.4 | 9.838 | 0.92 | 0.00 |
| 1200 | 293.0 | 9.818 | 0.93 | 0.00 |
| 1240 | 319.3 | 9.837 | 0.91 | 0.00 |
| 1280 | 337.7 | 9.910 | 0.89 | 0.00 |
| 1320 | 344.7 | 9.861 | 0.89 | 0.00 |
| 1360 | 362.0 | 9.973 | 0.88 | 0.00 |
| 1400 | 368.6 | 10.017 | 0.89 | 0.00 |
| 1440 | 375.6 | 10.012 | 0.89 | 0.00 |
| 1480 | 389.9 | 10.050 | 0.88 | 0.00 |
| 1520 | 405.8 | 10.036 | 0.88 | 0.00 |
| 1560 | 419.1 | 10.109 | 0.88 | 0.00 |
| 1600 | 447.4 | 10.172 | 0.87 | 0.00 |
| 1640 | 482.4 | 10.274 | 0.85 | 0.00 |
| 1680 | 489.5 | 10.282 | 0.84 | 0.01 |
| 1720 | 489.3 | 10.302 | 0.85 | 0.00 |
| 1760 | 516.2 | 10.409 | 0.84 | 0.01 |
| 1800 | 556.3 | 10.567 | 0.81 | 0.00 |
| 1840 | 573.5 | 10.598 | 0.82 | 0.01 |
| 1880 | 570.9 | 10.635 | 0.80 | 0.01 |
| 1920 | 578.5 | 10.655 | 0.81 | 0.00 |
| 1960 | 613.9 | 10.724 | 0.80 | 0.01 |
| 2000 | 632.7 | 10.763 | 0.76 | 0.01 |
| 2040 | 655.0 | 10.798 | 0.76 | 0.01 |
| 2080 | 684.6 | 10.984 | 0.71 | 0.02 |
| 2120 | 694.5 | 10.944 | 0.74 | 0.02 |
| 2160 | 707.5 | 11.021 | 0.70 | 0.02 |
| 2200 | 743.4 | 11.152 | 0.66 | 0.04 |
| 2240 | 836.8 | 11.785 | 0.48 | 0.53 |
| 2280 | 970.4 | 13.074 | 0.14 | 4.60 |
| 2320 | 1045.5 | 14.023 | 0.00 | 11.66 |
| 2360 | 1055.1 | 14.052 | 0.00 | 10.27 |
| 2400 | 1067.4 | 14.360 | 0.00 | 10.76 |
| 2440 | 1087.6 | 14.701 | 0.00 | 19.60 |
| 2480 | 1100.8 | 14.614 | 0.00 | 16.61 |

Read in the same way, the runs give:

| Run | Order lost (K) | Flows (K) |
| --- | --- | --- |
| 1 | 2280 | 2280 |
| 2 | 2280 | 2240 |
| 3 | 2280 | 2280 |

Over 3 independent heating runs the order was lost at 2280 ± 20 K. That error is the runs' scatter, and leaves out the potential's own. It is the standard error of the mean, or half the step between rows if that is larger.

## The crystal beside its own melt

A second copy of the box was melted, and cooled to 1600 K. That melt and the crystal were each followed there for 8 ps at zero pressure. The enthalpy is from the crystal at rest. Errors are from five blocks, and are doubled, since blocks so short are correlated.

|  | Enthalpy (meV/atom) | V (Å³/atom) |
| --- | --- | --- |
| Crystal | 477.3 ± 4.5 | 10.188 ± 0.035 |
| Melt | 801.4 ± 7.1 | 12.978 ± 0.067 |

So the heat of melting at that temperature is 801.4 − 477.3 = 324 ± 8 meV per atom, and the volume changes by 12.978/10.188 − 1 = 27%. A melt that is thick at that temperature may not have had time to settle, which those errors leave out.

A surface takes away the barrier to melting, so such a melt was stacked on a slab of the crystal 19.8 Å thick, cut across the b axis where that leaves the least dipole. That gave 1152 atoms, 33.6 Å long, with two interfaces of 398 Å². Copies settled for 4 ps at each temperature and then ran for 40 ps at zero pressure. Melting takes up heat and freezing gives it out, so the enthalpy shows which side grows. The table has it in meV per atom, from the mean of each run's first three values.

| Time (ps) | 1280 K | 1440 K | 1600 K | 1760 K | 1920 K | 2070 K |
| --- | --- | --- | --- | --- | --- | --- |
| 1 | 10.7 | -0.1 | -3.5 | 8.6 | -30.6 | -18.8 |
| 3 | -3.5 | 2.5 | -3.2 | 1.4 | 5.0 | 10.1 |
| 5 | -7.2 | -2.4 | 6.7 | -10.1 | 25.5 | 8.7 |
| 7 | -5.1 | -5.1 | -1.9 | 5.2 | 44.0 | 17.1 |
| 9 | -0.6 | -7.7 | -7.1 | 17.6 | 52.0 | 34.4 |
| 11 | -13.3 | -16.6 | -16.1 | 24.3 | 57.4 | 37.5 |
| 13 | -20.7 | -12.9 | -10.0 | 39.4 | 60.7 | 17.5 |
| 15 | -26.1 | -14.4 | 6.0 | 45.0 | 63.7 | 27.6 |
| 17 | -22.8 | -24.1 | -0.4 | 54.1 | 59.5 | 27.7 |
| 19 | -33.9 | -26.1 | 1.9 | 53.5 | 64.1 | 28.5 |
| 21 | -36.7 | -19.8 | 3.2 | 59.9 | 48.3 | 24.6 |
| 23 | -32.3 | -22.2 | -7.4 | 70.6 | 58.4 | 24.2 |
| 25 | -37.7 | -25.5 | -9.9 | 82.2 | 48.2 | 17.8 |
| 27 | -37.1 | -27.6 | -8.5 | 102.3 | 50.3 | 20.2 |
| 29 | -36.0 | -27.2 | -17.4 | 104.2 | 57.5 | 26.0 |
| 31 | -36.1 | -19.7 | 5.8 | 112.2 | 54.2 | 14.1 |
| 33 | -42.8 | -33.0 | -10.0 | 127.8 | 64.0 | 25.2 |
| 35 | -39.2 | -26.6 | -14.4 | 120.3 | 52.2 | 31.8 |
| 37 | -47.0 | -30.2 | -17.1 | 124.6 | 61.7 | 20.9 |
| 39 | -41.5 | -30.5 | -17.5 | 123.2 | 39.9 | 23.6 |

The mean of the last three values, over the heat of melting of 324 meV per atom, is the run's rise, which is about the share of the box that melted between those times. It misses what melted sooner, so it can be small in a hot run whose slab has gone. Its error is from the scatter between successive values, taken 1.6 times since they are correlated. The table also gives the share of each element's atoms in the slab that ended within 1.5 Å of where they began, and the share of the melt's atoms within 0.7 Å of the crystal's lattice, carried on beyond its faces, at the start and at the end. A run melts if its rise is over 6% and over twice its error. If instead no element kept 30% of its places, its slab counts as gone, by melting while it settled, provided that a colder run melted. Otherwise it has only left its places, as sliding would do too. It grows if half the melt ends on the lattice, or if the enthalpy fell by 6% and the share on the lattice rose by 10 points, since a cold melt also gives out heat by relaxing.

| T (K) | Rise (%) | O kept (%) | Co kept (%) | Pb kept (%) | Melt on the lattice (%) | Verdict |
| --- | --- | --- | --- | --- | --- | --- |
| 1280 | -13 ± 2 | 98 | 97 | 100 | 28 to 43 | grows |
| 1440 | -9 ± 2 | 97 | 93 | 100 | 20 to 42 | grows |
| 1600 | -5 ± 3 | 93 | 90 | 100 | 21 to 34 | steady |
| 1760 | 38 ± 2 | 2 | 2 | 8 | 9 to 7 | melts |
| 1920 | 16 ± 4 | 0 | 1 | 0 | 6 to 4 | melts |
| 2070 | 8 ± 3 | 0 | 0 | 0 | 5 to 9 | melts |

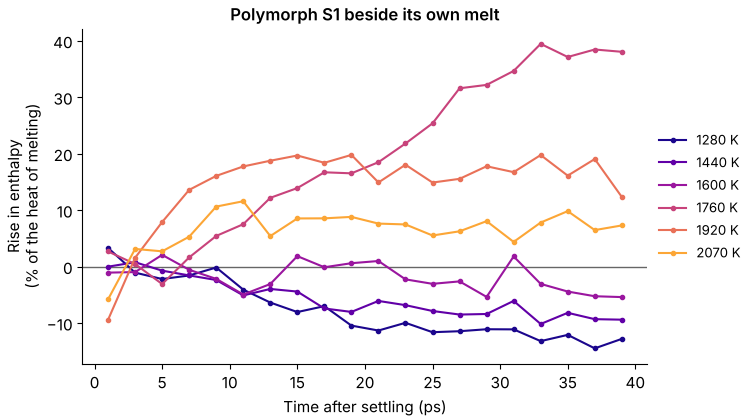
The enthalpy of a box of polymorph S1 and its melt against time, at 6 temperatures, from each run's start and as a share of the heat of melting. A rising line is melting, and a falling one is growth or a relaxing melt. A level line is a slab that neither melts nor grows, or one that has already gone.

Beside its own melt it grew at 1440 K and melted from 1760 K, so the potential's melting point lies between the two. A complex crystal grows far more slowly than it melts, and a slab this thin can melt a little below the bulk. This is melting to a liquid of the same composition, and a real sample may first split into other compounds, which takes longer than any of these runs.

## Runs at fixed temperatures

Independent runs began from the crystal at rest. Each settled for 10 ps and was measured for 20 ps at zero pressure, and then ran for 20 ps in its mean cell with a weak thermostat, so that the vibrations are undisturbed. The temperatures were chosen from the runs above. The enthalpy is measured from the crystal at rest, and errors are from five blocks.

| T set (K) | T found (K) | Enthalpy (meV/atom) | V (Å³/atom) | a (Å) | b (Å) | c (Å) | α (°) | β (°) | γ (°) |
| --- | --- | --- | --- | --- | --- | --- | --- | --- | --- |
| 300 | 299 | 78.3 ± 1.1 | 9.451 ± 0.002 | 5.627 ± 0.002 | 5.626 ± 0.001 | 22.296 ± 0.010 | 89.99 ± 0.04 | 97.28 ± 0.03 | 119.96 ± 0.02 |
| 625 | 623 | 165.2 ± 1.0 | 9.550 ± 0.005 | 5.644 ± 0.002 | 5.645 ± 0.002 | 22.400 ± 0.012 | 89.95 ± 0.03 | 97.29 ± 0.04 | 120.03 ± 0.02 |
| 950 | 941 | 254.8 ± 2.0 | 9.676 ± 0.007 | 5.655 ± 0.001 | 5.659 ± 0.004 | 22.586 ± 0.017 | 90.14 ± 0.03 | 97.11 ± 0.06 | 120.02 ± 0.03 |
| 1300 | 1313 | 372.7 ± 5.2 | 9.915 ± 0.013 | 5.692 ± 0.005 | 5.685 ± 0.004 | 22.878 ± 0.017 | 90.00 ± 0.07 | 97.09 ± 0.10 | 119.98 ± 0.07 |
| 1625 | 1622 | 488.4 ± 5.8 | 10.223 ± 0.022 | 5.727 ± 0.004 | 5.732 ± 0.004 | 23.243 ± 0.046 | 89.91 ± 0.19 | 96.94 ± 0.09 | 120.00 ± 0.07 |

A run that is still changing shows a drift. These are successive tenths of each measured stretch, as the enthalpy in meV per atom and V in Å³ per atom.

| Tenth | 300 K | 625 K | 950 K | 1300 K | 1625 K |
| --- | --- | --- | --- | --- | --- |
| 1 | 73.7, 9.454 | 165.6, 9.544 | 251.5, 9.655 | 361.4, 9.861 | 508.1, 10.270 |
| 2 | 75.2, 9.443 | 168.0, 9.559 | 254.8, 9.664 | 384.4, 9.950 | 505.5, 10.327 |
| 3 | 79.4, 9.450 | 162.1, 9.570 | 262.4, 9.697 | 375.7, 9.893 | 508.3, 10.305 |
| 4 | 79.1, 9.458 | 165.3, 9.559 | 262.8, 9.705 | 384.8, 9.990 | 487.0, 10.149 |
| 5 | 79.9, 9.440 | 166.9, 9.561 | 252.5, 9.684 | 370.9, 9.916 | 474.4, 10.191 |
| 6 | 80.2, 9.453 | 169.5, 9.551 | 253.4, 9.648 | 381.0, 9.926 | 486.0, 10.268 |
| 7 | 81.1, 9.450 | 164.5, 9.549 | 252.3, 9.695 | 389.4, 9.950 | 480.1, 10.203 |
| 8 | 80.2, 9.453 | 162.3, 9.540 | 253.1, 9.669 | 373.7, 9.926 | 474.0, 10.137 |
| 9 | 75.8, 9.451 | 163.2, 9.526 | 250.0, 9.664 | 359.5, 9.890 | 472.7, 10.155 |
| 10 | 78.6, 9.460 | 164.4, 9.544 | 255.0, 9.683 | 345.8, 9.847 | 488.2, 10.228 |

Straight lines were put through the runs at 300, 625, 950, 1300 and 1625 K. They take the two coldest runs, and further ones for as long as the framework stands, no element diffuses and the relaxed frame stays within 3 meV per atom of the coldest's (below). A line's slope is Σ (T − T̄) y / Σ (T − T̄)², where T is the temperature found and Σ (T − T̄)² = 1113703 K². With y = ln V, the volume's expansion is 64.997/1113703 = 58 ± 7 × 10⁻⁶/K. The same for a, b and c gives 13 ± 2, 13 ± 2 and 31 ± 4 × 10⁻⁶/K. With y the enthalpy in meV, the heat capacity is 343165/1113703 = 0.3081 meV/K per atom, or 3.58 ± 0.14 k. The errors are from the blocks' errors, or from the points' scatter about the line where that is larger. These are means over that range with classical nuclei, and a classical harmonic crystal has exactly 3 k.

## Whether it survives

The last frame of each run was relaxed at 0 K, cell and all. A crystal that only vibrated returns to its starting energy, one that gathered defects ends above it, and an end below it is a lower structure or distortion that this box can hold. The framework counts as standing if the order's mean over the atoms is over 0.2 and some element's is over 0.3.

| T (K) | O order | Co order | Pb order | Mean order | Relaxed energy (meV/atom) | Relaxed V (Å³/atom) | Atoms off their sites |
| --- | --- | --- | --- | --- | --- | --- | --- |
| 300 | 0.98 | 0.98 | 0.99 | 0.98 | 0.0 | 9.365 | 0 |
| 625 | 0.96 | 0.97 | 0.99 | 0.97 | 0.0 | 9.365 | 0 |
| 950 | 0.94 | 0.95 | 0.97 | 0.94 | 0.0 | 9.366 | 0 |
| 1300 | 0.90 | 0.92 | 0.96 | 0.91 | 0.1 | 9.366 | 0 |
| 1625 | 0.85 | 0.87 | 0.94 | 0.86 | 0.0 | 9.365 | 0 |

The framework stood for 50 ps at 300, 625, 950, 1300 and 1625 K. Relaxed at 0 K, the last frame from 300, 625, 950, 1300 and 1625 K returned to the starting structure. No element's own diffusion was resolved while the framework stood.

## Thermal motion

The atoms' paths were followed over the last 40 ps of each run.

The mean squared displacement of O, in Å²:

| Time (ps) | 300 K | 625 K | 950 K | 1300 K | 1625 K |
| --- | --- | --- | --- | --- | --- |
| 0.05 | 0.018 | 0.039 | 0.066 | 0.109 | 0.167 |
| 0.10 | 0.024 | 0.051 | 0.087 | 0.137 | 0.200 |
| 0.15 | 0.022 | 0.046 | 0.079 | 0.125 | 0.191 |
| 0.25 | 0.021 | 0.043 | 0.076 | 0.123 | 0.190 |
| 0.45 | 0.021 | 0.044 | 0.077 | 0.124 | 0.191 |
| 0.75 | 0.020 | 0.041 | 0.069 | 0.113 | 0.180 |
| 1.35 | 0.020 | 0.040 | 0.068 | 0.122 | 0.193 |
| 2.30 | 0.020 | 0.042 | 0.073 | 0.115 | 0.192 |
| 4.00 | 0.022 | 0.044 | 0.069 | 0.115 | 0.188 |
| 6.00 | 0.019 | 0.042 | 0.070 | 0.118 | 0.186 |
| 8.00 | 0.021 | 0.042 | 0.071 | 0.121 | 0.187 |
| 10.00 | 0.021 | 0.042 | 0.071 | 0.116 | 0.185 |
| 12.00 | 0.021 | 0.042 | 0.071 | 0.121 | 0.183 |
| 14.00 | 0.021 | 0.043 | 0.072 | 0.114 | 0.188 |
| 16.00 | 0.020 | 0.042 | 0.071 | 0.117 | 0.183 |

The mean squared displacement of Co, in Å²:

| Time (ps) | 300 K | 625 K | 950 K | 1300 K | 1625 K |
| --- | --- | --- | --- | --- | --- |
| 0.05 | 0.016 | 0.032 | 0.052 | 0.076 | 0.104 |
| 0.10 | 0.019 | 0.038 | 0.068 | 0.109 | 0.168 |
| 0.15 | 0.018 | 0.036 | 0.064 | 0.103 | 0.167 |
| 0.25 | 0.019 | 0.037 | 0.064 | 0.103 | 0.166 |
| 0.45 | 0.020 | 0.037 | 0.064 | 0.109 | 0.171 |
| 0.75 | 0.017 | 0.033 | 0.058 | 0.097 | 0.160 |
| 1.35 | 0.018 | 0.033 | 0.057 | 0.107 | 0.177 |
| 2.30 | 0.018 | 0.035 | 0.062 | 0.100 | 0.178 |
| 4.00 | 0.019 | 0.037 | 0.058 | 0.101 | 0.174 |
| 6.00 | 0.016 | 0.034 | 0.060 | 0.102 | 0.173 |
| 8.00 | 0.018 | 0.035 | 0.060 | 0.103 | 0.174 |
| 10.00 | 0.019 | 0.035 | 0.061 | 0.101 | 0.169 |
| 12.00 | 0.018 | 0.036 | 0.061 | 0.106 | 0.168 |
| 14.00 | 0.018 | 0.034 | 0.060 | 0.097 | 0.177 |
| 16.00 | 0.017 | 0.034 | 0.060 | 0.101 | 0.171 |
